# Inelastic neutron scattering: Mn2Zn3Cu2Ni2Cl18, polymorph F2

The nominal charges in Mn2Zn3Cu2Ni2Cl18 are Mn +2, Zn +2, Cu +2, Ni +2 and Cl -1.

The phonons here are calculated in the learned interatomic potential that was used for the structure search.

A neutron that creates a phonon loses that phonon's energy, so the scattering at each momentum transfer Q maps the spectrum. For one mode of angular frequency ω and eigenvector e, the strength is |Σ b·exp(−Q·U·Q/2)·(Q·e)/√m|²·(n + 1)·ħ/(2ω). Σ runs over the primitive cell's N atoms, b is the natural element's coherent scattering length in pymatgen's table, U the atom's mean square displacement, m its mass and n the mode's occupation. The dynamical matrix is taken at Q with the atoms' positions in its phases, so e already holds the phase factor through which the atoms interfere. S(Q, E) is the sum of the strengths in an energy bin, averaged over the directions of Q, and divided by N and by the bin's width. Modes under 0.1 THz are left out.

Polymorph F2 is an ensemble of orderings. This covers ordering S469 (P1, 54 atoms), ordering S1056 (P1, 54 atoms) and ordering F2-932 (P1, 54 atoms), which stand for 75%, 18% and 6% of its weight at 300 K, each for itself and for any uncalculated orderings that are assigned to it.

## Ordering S469

The phonons are the learned potential's, from a supercell of 1998 atoms. In each of 40 shells of Q, 0.25 1/Å thick, 100 vectors were drawn at random. The table gives S(Q, E) in thousandths of fm² per meV and atom, averaged over ranges of Q in 1/Å. Empty rows are skipped. Below the optical modes the scattering comes from few of the vectors, and is the least sure. Warming fills the low modes, but its thermal factor also weakens every one-phonon line, so the warm spectrum can lie under the cold one at high energies.

| Energy (meV) | 20 K, Q 0 to 2 | 20 K, Q 2 to 4 | 20 K, Q 4 to 6 | 20 K, Q 6 to 8 | 20 K, Q 8 to 10 | 300 K, Q 2 to 10 |
| --- | --- | --- | --- | --- | --- | --- |
| 0.0 to 1.0 | 0.8 | 2.2 | 15.5 | 21.2 | 50.8 | 148.8 |
| 1.0 to 2.0 | 1.9 | 63.6 | 78.5 | 216.5 | 318.9 | 877.9 |
| 2.0 to 3.0 | 3.0 | 63.6 | 139.4 | 244.3 | 438.9 | 899.0 |
| 3.0 to 4.1 | 2.9 | 51.0 | 149.8 | 281.0 | 379.0 | 754.1 |
| 4.1 to 5.1 | 4.4 | 61.4 | 186.4 | 244.2 | 502.5 | 719.4 |
| 5.1 to 6.1 | 7.8 | 91.4 | 212.1 | 415.4 | 504.9 | 788.0 |
| 6.1 to 7.1 | 8.7 | 104.8 | 293.5 | 443.7 | 659.4 | 825.1 |
| 7.1 to 8.1 | 7.5 | 94.2 | 223.6 | 386.5 | 567.9 | 615.9 |
| 8.1 to 9.1 | 8.3 | 87.5 | 182.5 | 330.0 | 467.6 | 483.6 |
| 9.1 to 10.2 | 3.5 | 60.9 | 137.0 | 198.5 | 326.1 | 306.4 |
| 10.2 to 11.2 | 4.6 | 68.7 | 154.1 | 283.0 | 406.1 | 351.6 |
| 11.2 to 12.2 | 5.1 | 76.5 | 187.7 | 335.9 | 462.5 | 389.9 |
| 12.2 to 13.2 | 5.5 | 55.8 | 144.8 | 247.5 | 334.6 | 273.7 |
| 13.2 to 14.2 | 4.5 | 44.4 | 105.8 | 216.1 | 284.1 | 211.0 |
| 14.2 to 15.2 | 4.5 | 58.6 | 133.5 | 238.8 | 338.2 | 238.3 |
| 15.2 to 16.3 | 8.0 | 79.1 | 190.7 | 344.1 | 511.7 | 326.6 |
| 16.3 to 17.3 | 7.6 | 77.4 | 188.9 | 317.6 | 459.6 | 291.1 |
| 17.3 to 18.3 | 9.8 | 91.2 | 207.7 | 397.1 | 597.6 | 342.4 |
| 18.3 to 19.3 | 10.4 | 99.3 | 236.3 | 448.6 | 683.1 | 375.1 |
| 19.3 to 20.3 | 7.3 | 81.6 | 187.4 | 359.2 | 510.2 | 286.2 |
| 20.3 to 21.3 | 5.7 | 65.3 | 158.9 | 292.2 | 440.2 | 231.3 |
| 21.3 to 22.4 | 7.8 | 77.4 | 194.9 | 351.1 | 563.2 | 275.9 |
| 22.4 to 23.4 | 9.3 | 73.9 | 187.4 | 333.4 | 510.2 | 250.0 |
| 23.4 to 24.4 | 8.2 | 50.9 | 142.1 | 251.2 | 384.3 | 182.5 |
| 24.4 to 25.4 | 7.1 | 43.8 | 114.9 | 224.0 | 321.2 | 151.6 |
| 25.4 to 26.4 | 7.7 | 39.1 | 112.3 | 213.3 | 286.0 | 138.4 |
| 26.4 to 27.4 | 7.4 | 40.2 | 118.6 | 204.2 | 289.2 | 135.9 |
| 27.4 to 28.5 | 8.0 | 37.4 | 107.9 | 204.2 | 293.6 | 130.2 |
| 28.5 to 29.5 | 6.7 | 34.8 | 100.9 | 171.4 | 262.5 | 112.9 |
| 29.5 to 30.5 | 11.5 | 54.8 | 153.4 | 274.3 | 422.1 | 171.5 |
| 30.5 to 31.5 | 12.1 | 59.2 | 151.2 | 278.4 | 412.1 | 169.9 |
| 31.5 to 32.5 | 13.9 | 67.4 | 174.2 | 315.8 | 485.1 | 193.1 |
| 32.5 to 33.5 | 10.7 | 50.0 | 136.9 | 251.3 | 356.6 | 146.6 |
| 33.5 to 34.5 | 7.9 | 36.4 | 98.8 | 181.2 | 272.3 | 106.2 |
| 34.5 to 35.6 | 5.7 | 23.0 | 65.8 | 110.3 | 175.6 | 66.4 |
| 35.6 to 36.6 | 1.7 | 6.6 | 22.9 | 36.0 | 59.8 | 21.9 |
| 36.6 to 37.6 | 3.4 | 11.1 | 32.9 | 60.6 | 96.5 | 34.4 |
| 37.6 to 38.6 | 3.5 | 12.5 | 38.8 | 68.0 | 117.2 | 38.1 |
| 38.6 to 39.6 | 2.0 | 6.5 | 21.7 | 37.0 | 53.2 | 19.4 |

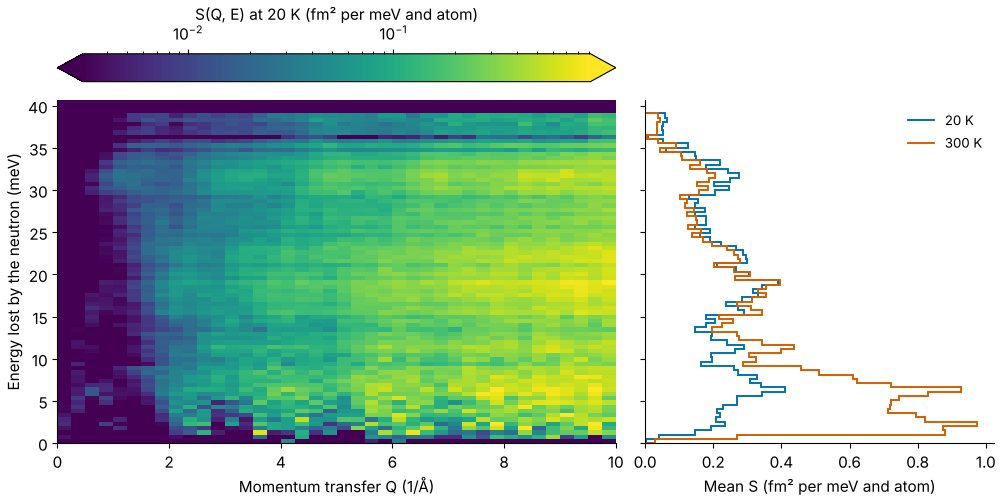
The coherent one-phonon scattering by a powder of ordering S469 at 20 K (left, on a logarithmic scale), and its mean over Q from 2 to 10 1/Å at two temperatures (right). The speckle comes from sampling 100 vectors in each shell of Q.

These are the peaks of the mean spectrum at 20 K. A peak is a bin, 0.51 meV wide, that stands over three combined standard errors above the dip between it and any higher one. The search starts after the first bin that lies wholly above 0.1 THz, and at most the ten highest are listed.

| Energy (meV) | THz | S (fm² per meV and atom) | Standard error of S over ten batches of directions |
| --- | --- | --- | --- |
| 6.4 | 1.54 | 0.4109 | ±0.0182 |
| 11.4 | 2.76 | 0.2909 | ±0.0109 |
| 14.5 | 3.50 | 0.2056 | ±0.0033 |
| 15.5 | 3.75 | 0.2910 | ±0.0080 |
| 19.1 | 4.61 | 0.3900 | ±0.0055 |
| 20.1 | 4.85 | 0.3060 | ±0.0050 |
| 21.6 | 5.22 | 0.2980 | ±0.0059 |
| 30.2 | 7.31 | 0.2465 | ±0.0057 |
| 31.8 | 7.68 | 0.2767 | ±0.0028 |
| 33.3 | 8.05 | 0.2190 | ±0.0047 |

## Ordering S1056

The phonons are the learned potential's, from a supercell of 1944 atoms. In each of 40 shells of Q, 0.25 1/Å thick, 100 vectors were drawn at random. The table gives S(Q, E) in thousandths of fm² per meV and atom, averaged over ranges of Q in 1/Å. Empty rows are skipped. Below the optical modes the scattering comes from few of the vectors, and is the least sure. Warming fills the low modes, but its thermal factor also weakens every one-phonon line, so the warm spectrum can lie under the cold one at high energies.

| Energy (meV) | 20 K, Q 0 to 2 | 20 K, Q 2 to 4 | 20 K, Q 4 to 6 | 20 K, Q 6 to 8 | 20 K, Q 8 to 10 | 300 K, Q 2 to 10 |
| --- | --- | --- | --- | --- | --- | --- |
| 0.0 to 1.0 | 0.5 | 191.2 | 167.1 | 13.0 | 150.8 | 1042.2 |
| 1.0 to 2.0 | 1.4 | 36.2 | 73.2 | 203.6 | 193.3 | 664.2 |
| 2.0 to 3.1 | 3.0 | 48.3 | 90.1 | 187.4 | 436.9 | 787.1 |
| 3.1 to 4.1 | 4.2 | 77.5 | 141.1 | 270.4 | 442.3 | 825.5 |
| 4.1 to 5.1 | 4.3 | 57.8 | 178.7 | 274.6 | 450.4 | 711.9 |
| 5.1 to 6.1 | 7.2 | 112.1 | 202.5 | 368.8 | 536.8 | 772.0 |
| 6.1 to 7.2 | 7.9 | 108.2 | 219.9 | 466.8 | 739.6 | 826.2 |
| 7.2 to 8.2 | 9.3 | 92.6 | 223.9 | 447.3 | 643.4 | 676.3 |
| 8.2 to 9.2 | 4.2 | 49.1 | 139.7 | 217.9 | 354.4 | 344.4 |
| 9.2 to 10.2 | 6.8 | 78.1 | 178.0 | 335.6 | 466.7 | 427.1 |
| 10.2 to 11.3 | 5.0 | 52.8 | 143.6 | 225.4 | 375.7 | 304.2 |
| 11.3 to 12.3 | 5.8 | 62.2 | 164.0 | 268.6 | 428.9 | 333.2 |
| 12.3 to 13.3 | 6.2 | 81.7 | 191.5 | 328.4 | 497.9 | 373.7 |
| 13.3 to 14.3 | 5.1 | 52.9 | 126.2 | 204.2 | 333.5 | 226.0 |
| 14.3 to 15.4 | 6.7 | 58.5 | 150.4 | 245.1 | 395.2 | 252.3 |
| 15.4 to 16.4 | 7.0 | 61.2 | 163.0 | 270.2 | 409.0 | 260.2 |
| 16.4 to 17.4 | 8.0 | 70.7 | 193.6 | 318.4 | 446.1 | 286.3 |
| 17.4 to 18.4 | 8.5 | 81.3 | 205.0 | 356.5 | 526.6 | 311.5 |
| 18.4 to 19.5 | 9.7 | 88.5 | 223.4 | 400.0 | 550.9 | 329.7 |
| 19.5 to 20.5 | 8.1 | 80.2 | 206.5 | 367.4 | 524.8 | 297.1 |
| 20.5 to 21.5 | 7.5 | 72.7 | 177.5 | 314.3 | 445.6 | 247.6 |
| 21.5 to 22.5 | 6.9 | 66.5 | 169.6 | 304.7 | 432.9 | 229.1 |
| 22.5 to 23.6 | 8.3 | 78.3 | 197.5 | 360.1 | 534.9 | 265.1 |
| 23.6 to 24.6 | 7.0 | 56.6 | 141.6 | 279.5 | 404.2 | 193.4 |
| 24.6 to 25.6 | 7.6 | 46.7 | 140.1 | 248.6 | 360.2 | 170.5 |
| 25.6 to 26.6 | 6.5 | 36.4 | 102.1 | 188.2 | 271.0 | 125.5 |
| 26.6 to 27.7 | 6.9 | 34.7 | 99.6 | 176.5 | 263.0 | 118.5 |
| 27.7 to 28.7 | 8.0 | 40.6 | 111.3 | 187.0 | 278.7 | 126.4 |
| 28.7 to 29.7 | 8.1 | 41.4 | 118.7 | 206.9 | 307.1 | 133.4 |
| 29.7 to 30.7 | 9.3 | 45.4 | 128.7 | 232.7 | 364.2 | 146.7 |
| 30.7 to 31.8 | 10.7 | 56.6 | 134.0 | 265.7 | 393.5 | 161.0 |
| 31.8 to 32.8 | 19.3 | 95.3 | 233.7 | 442.7 | 655.2 | 267.6 |
| 32.8 to 33.8 | 11.4 | 49.5 | 123.2 | 239.1 | 349.4 | 140.5 |
| 33.8 to 34.8 | 8.1 | 31.1 | 90.1 | 165.2 | 242.3 | 96.1 |
| 34.8 to 35.9 | 4.5 | 20.0 | 55.3 | 101.2 | 160.3 | 59.5 |
| 35.9 to 36.9 | 1.9 | 9.2 | 25.4 | 48.7 | 73.2 | 27.5 |
| 36.9 to 37.9 | 2.5 | 8.9 | 27.5 | 52.0 | 84.5 | 29.2 |
| 37.9 to 38.9 | 1.9 | 6.6 | 21.5 | 39.6 | 64.8 | 21.2 |
| 38.9 to 39.9 | 0.3 | 1.3 | 5.0 | 10.2 | 13.1 | 4.8 |

These are the peaks of the mean spectrum at 20 K. A peak is a bin, 0.51 meV wide, that stands over three combined standard errors above the dip between it and any higher one. The search starts after the first bin that lies wholly above 0.1 THz, and at most the ten highest are listed.

| Energy (meV) | THz | S (fm² per meV and atom) | Standard error of S over ten batches of directions |
| --- | --- | --- | --- |
| 6.4 | 1.55 | 0.4107 | ±0.0245 |
| 10.0 | 2.41 | 0.2891 | ±0.0100 |
| 12.5 | 3.03 | 0.3004 | ±0.0066 |
| 16.6 | 4.02 | 0.3145 | ±0.0060 |
| 18.7 | 4.52 | 0.3533 | ±0.0079 |
| 20.2 | 4.89 | 0.3129 | ±0.0053 |
| 22.8 | 5.51 | 0.2929 | ±0.0045 |
| 28.4 | 6.87 | 0.1861 | ±0.0039 |
| 30.0 | 7.24 | 0.2021 | ±0.0031 |
| 32.0 | 7.74 | 0.3889 | ±0.0070 |

## Ordering F2-932

The phonons are the learned potential's, from a supercell of 1998 atoms. In each of 40 shells of Q, 0.25 1/Å thick, 100 vectors were drawn at random. The table gives S(Q, E) in thousandths of fm² per meV and atom, averaged over ranges of Q in 1/Å. Empty rows are skipped. Below the optical modes the scattering comes from few of the vectors, and is the least sure. Warming fills the low modes, but its thermal factor also weakens every one-phonon line, so the warm spectrum can lie under the cold one at high energies.

| Energy (meV) | 20 K, Q 0 to 2 | 20 K, Q 2 to 4 | 20 K, Q 4 to 6 | 20 K, Q 6 to 8 | 20 K, Q 8 to 10 | 300 K, Q 2 to 10 |
| --- | --- | --- | --- | --- | --- | --- |
| 0.0 to 1.0 | 0.7 | 17.6 | 92.2 | 10.3 | 44.4 | 315.6 |
| 1.0 to 2.0 | 2.2 | 74.6 | 222.1 | 324.5 | 299.7 | 1269.0 |
| 2.0 to 3.0 | 1.8 | 103.7 | 131.8 | 288.0 | 388.9 | 1008.7 |
| 3.0 to 4.0 | 3.6 | 66.8 | 240.1 | 244.4 | 425.9 | 907.7 |
| 4.0 to 5.1 | 6.8 | 57.1 | 191.4 | 298.7 | 383.1 | 718.5 |
| 5.1 to 6.1 | 6.5 | 83.5 | 221.5 | 349.7 | 631.2 | 806.1 |
| 6.1 to 7.1 | 9.6 | 85.6 | 280.6 | 406.6 | 636.8 | 794.2 |
| 7.1 to 8.1 | 6.9 | 107.7 | 250.3 | 365.1 | 567.5 | 649.2 |
| 8.1 to 9.1 | 6.5 | 76.8 | 171.5 | 325.4 | 497.5 | 481.1 |
| 9.1 to 10.1 | 6.0 | 71.5 | 161.3 | 310.4 | 492.3 | 429.7 |
| 10.1 to 11.1 | 4.9 | 66.4 | 155.1 | 267.7 | 474.4 | 374.2 |
| 11.1 to 12.1 | 4.9 | 65.0 | 156.1 | 285.4 | 484.1 | 360.9 |
| 12.1 to 13.1 | 5.3 | 80.5 | 160.9 | 294.4 | 509.6 | 359.6 |
| 13.1 to 14.2 | 4.2 | 43.5 | 97.6 | 178.9 | 292.0 | 199.0 |
| 14.2 to 15.2 | 6.4 | 57.5 | 140.5 | 267.8 | 427.3 | 269.6 |
| 15.2 to 16.2 | 6.6 | 63.2 | 163.6 | 287.5 | 435.7 | 277.8 |
| 16.2 to 17.2 | 7.9 | 78.2 | 198.0 | 368.2 | 536.0 | 329.3 |
| 17.2 to 18.2 | 7.9 | 79.0 | 197.7 | 359.9 | 534.5 | 315.9 |
| 18.2 to 19.2 | 9.0 | 87.2 | 215.7 | 414.5 | 590.9 | 341.9 |
| 19.2 to 20.2 | 6.4 | 73.7 | 179.3 | 335.4 | 490.5 | 274.5 |
| 20.2 to 21.2 | 7.8 | 73.4 | 191.2 | 356.5 | 518.4 | 280.3 |
| 21.2 to 22.2 | 8.2 | 71.4 | 188.4 | 353.5 | 495.5 | 264.7 |
| 22.2 to 23.2 | 7.8 | 63.4 | 160.2 | 311.3 | 434.2 | 223.4 |
| 23.2 to 24.3 | 8.9 | 62.1 | 153.8 | 299.1 | 409.7 | 207.6 |
| 24.3 to 25.3 | 8.0 | 54.3 | 137.5 | 248.6 | 369.1 | 177.5 |
| 25.3 to 26.3 | 7.2 | 46.3 | 118.2 | 204.7 | 312.8 | 146.6 |
| 26.3 to 27.3 | 7.2 | 39.5 | 101.8 | 181.8 | 265.2 | 123.9 |
| 27.3 to 28.3 | 5.6 | 31.5 | 89.3 | 163.3 | 227.5 | 105.1 |
| 28.3 to 29.3 | 6.6 | 31.6 | 89.2 | 168.7 | 235.9 | 105.7 |
| 29.3 to 30.3 | 9.9 | 47.8 | 137.0 | 248.6 | 370.0 | 159.1 |
| 30.3 to 31.3 | 12.6 | 61.4 | 165.3 | 302.3 | 450.2 | 188.7 |
| 31.3 to 32.3 | 18.3 | 91.2 | 234.4 | 402.1 | 614.2 | 254.5 |
| 32.3 to 33.4 | 13.3 | 60.6 | 159.7 | 277.9 | 413.6 | 171.1 |
| 33.4 to 34.4 | 6.7 | 29.5 | 76.6 | 137.3 | 195.1 | 80.9 |
| 34.4 to 35.4 | 5.7 | 22.0 | 65.3 | 120.5 | 168.6 | 68.0 |
| 35.4 to 36.4 | 4.4 | 18.9 | 53.4 | 93.7 | 145.7 | 54.9 |
| 36.4 to 37.4 | 2.5 | 8.6 | 27.9 | 48.1 | 74.9 | 27.7 |
| 37.4 to 38.4 | 2.6 | 8.7 | 26.5 | 47.5 | 70.7 | 26.1 |
| 38.4 to 39.4 | 1.2 | 3.1 | 11.3 | 22.0 | 27.2 | 10.6 |

These are the peaks of the mean spectrum at 20 K. A peak is a bin, 0.51 meV wide, that stands over three combined standard errors above the dip between it and any higher one. The search starts after the first bin that lies wholly above 0.1 THz, and at most the ten highest are listed.

| Energy (meV) | THz | S (fm² per meV and atom) | Standard error of S over ten batches of directions |
| --- | --- | --- | --- |
| 6.3 | 1.53 | 0.3816 | ±0.0267 |
| 9.4 | 2.26 | 0.2871 | ±0.0137 |
| 12.4 | 2.99 | 0.3193 | ±0.0109 |
| 14.4 | 3.48 | 0.2363 | ±0.0038 |
| 18.4 | 4.46 | 0.3607 | ±0.0052 |
| 20.5 | 4.95 | 0.3114 | ±0.0052 |
| 30.6 | 7.39 | 0.2598 | ±0.0034 |
| 32.1 | 7.76 | 0.3540 | ±0.0055 |
| 35.1 | 8.49 | 0.1014 | ±0.0026 |
| 37.7 | 9.10 | 0.0661 | ±0.0019 |

## Limits

As a test, six supercells were drawn from the harmonic phonons' own distribution of displacements, with zero-point motion. This is the rms force that the harmonic constants miss in them, as a share of the whole, at the first of 100, 300 and 600 K where it passes 40%. The test's supercell is smaller than the phonons', and has harmonic constants of its own. A large share need not shift an element's mean frequency much.

| T (K) | All atoms of ordering S469 | Cl | Mn | Ni | Cu | Zn |
| --- | --- | --- | --- | --- | --- | --- |
| 300 | 35% | 33% | 32% | 33% | 30% | 48% |
| 600 | 44% | 43% | 46% | 39% | 39% | 54% |

| T (K) | All atoms of ordering S1056 | Cl | Mn | Ni | Cu | Zn |
| --- | --- | --- | --- | --- | --- | --- |
| 300 | 34% | 32% | 32% | 34% | 31% | 45% |
| 600 | 43% | 42% | 41% | 37% | 40% | 54% |

| T (K) | All atoms of ordering F2-932 | Cl | Ni | Cu | Zn | Mn |
| --- | --- | --- | --- | --- | --- | --- |
| 300 | 33% | 32% | 30% | 33% | 42% | 32% |
| 600 | 42% | 41% | 37% | 46% | 52% | 36% |

The bars cover the sampling alone. Incoherent scattering, absorption, scattering by several phonons and the modes' widths are left out, as is which Q and E an instrument can reach. In ordering S469 44% of the rms force at 600 K isn't harmonic, so its values at that temperature and above are rough. For Zn in ordering S469 48% of the rms force isn't harmonic at 300 K, so that element's motion is rough from there. In ordering S1056 43% of the rms force at 600 K isn't harmonic, so its values at that temperature and above are rough. For Zn in ordering S1056 45% of the rms force isn't harmonic at 300 K, so that element's motion is rough from there. In ordering F2-932 42% of the rms force at 600 K isn't harmonic, so its values at that temperature and above are rough. For Zn in ordering F2-932 42% of the rms force isn't harmonic at 300 K, so that element's motion is rough from there. No separate long-range electric term is added to the phonons, so the splitting of longitudinal from transverse optical modes is missing at Γ and rough near it. The potential has no spins, and magnetic scattering is left out.
